# Powder patterns and thermal motion: Co12PbO19, polymorph S2

DFT here is VASP in r²SCAN+rVV10.

The nominal charges in Co12PbO19 are Co +3, Pb +2 and O -2.

The phonons here are calculated in the learned interatomic potential that was used for the structure search.

A powder pattern is how a laboratory would recognise the phase. The lines' places follow from the cell by Bragg's law, λ = 2d sin θ, and their strengths from the structure factor F = Σ f·exp(−2π² g·U·g)·exp(2πi g·r), summed over the atoms. Here g is the reciprocal vector of length 1/d, r an atom's place, U its tensor of mean square displacements, and f its scattering strength. For X-rays f starts at the atomic number and falls with sin θ/λ, and for neutrons it's a fixed length, which doesn't grow with the atomic number. Both come from standard tables for neutral, natural atoms. The wavelength is set to λ = 1.5406 Å (copper Kα₁) throughout.

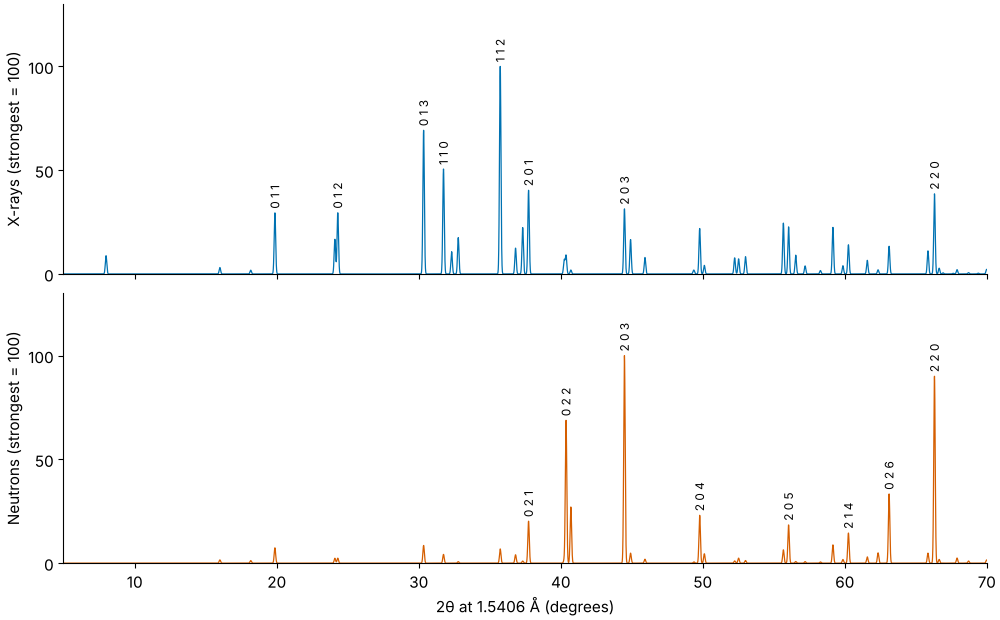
The calculated powder pattern of S2, for X-rays (top) and neutrons (bottom). Lines are given a full width of 0.12°, and some strong peaks are labelled, in the conventional cell of S2, by the reflection that adds the most at their top.

## Polymorph S2

DFT's static cell, in P3m1, has a = 5.634, b = 5.634 and c = 11.073 Å, with α = 90.0°, β = 90.0° and γ = 120.0°. No thermal expansion could be calculated for it, so that cell is used, and a warm sample's lines would shift.

Its harmonic phonons in the learned potential aren't all real as interpolated, so no thermal factors are applied, and the lines at high angles are too strong.

### The strongest X-ray line, worked through

For 1 1 2, d = 2.5105 Å, so 2θ = 35.74° and sin θ/λ = 0.1992 per Å. Each element's sum is over its atoms in the calculated cell of 32, and holds their phases.

| Element | f (electrons) | Sum, real part | Imaginary part |
| --- | --- | --- | --- |
| O | 5.64 | −1.137 | 0.240 |
| Co | 21.12 | 5.620 | −0.880 |
| Pb | 69.55 | 0.911 | 0.412 |

Adding f times each sum gives |F| = 176.0 electrons. The line's strength is |F|² times the number of equivalent reflections, 12, times the Lorentz and polarisation factor (1 + cos²2θ)/(sin²θ·cos θ) = 18.5. Neutrons have the same form without the factor 1 + cos²2θ.

### Lines

From 2θ = 3.1° to 70°, 63 distinct reflections reach 1% of the strongest for X-rays or for neutrons. Reflections that overlap are listed apart.

| h k l | d (Å) | 2θ (°) | Equivalents | X-ray F (electrons) | X-ray strength (strongest = 100) | Neutron F (fm) | Neutron strength (strongest = 100) |
| --- | --- | --- | --- | --- | --- | --- | --- |
| 0 0 1 | 11.0728 | 7.98 | 2 | 27.2 | 8.8 | 0.7 | 0.0 |
| 0 0 2 | 5.5364 | 16.00 | 2 | 32.5 | 3.1 | 8.8 | 1.7 |
| 1 0 0 | 4.8788 | 18.17 | 6 | 16.4 | 1.8 | 5.1 | 1.4 |
| 1 0 1 | 4.4647 | 19.87 | 6 | 34.6 | 6.7 | 5.2 | 1.2 |
| 0 1 1 | 4.4647 | 19.87 | 6 | 63.7 | 22.7 | 12.6 | 7.0 |
| 0 0 3 | 3.6909 | 24.09 | 2 | 115.6 | 16.7 | 16.1 | 2.6 |
| 1 0 2 | 3.6604 | 24.30 | 6 | 60.2 | 13.4 | 7.6 | 1.7 |
| 0 1 2 | 3.6604 | 24.30 | 6 | 66.1 | 16.1 | 5.7 | 1.0 |
| 1 0 3 | 2.9435 | 30.34 | 6 | 91.2 | 19.1 | 12.0 | 2.8 |
| 0 1 3 | 2.9435 | 30.34 | 6 | 147.5 | 50.1 | 18.5 | 6.6 |
| 1 1 0 | 2.8168 | 31.74 | 6 | 155.6 | 50.6 | 16.2 | 4.7 |
| 0 0 4 | 2.7682 | 32.31 | 2 | 126.5 | 10.7 | 2.8 | 0.0 |
| 1 1 1 | 2.7298 | 32.78 | 12 | 67.0 | 17.5 | 4.9 | 0.8 |
| 1 1 2 | 2.5105 | 35.74 | 12 | 176.0 | 100.0 | 16.3 | 7.6 |
| 2 0 0 | 2.4394 | 36.81 | 6 | 90.7 | 12.4 | 18.1 | 4.5 |
| 1 0 4 | 2.4077 | 37.32 | 6 | 68.0 | 6.8 | 4.7 | 0.3 |
| 0 1 4 | 2.4077 | 37.32 | 6 | 103.0 | 15.6 | 7.9 | 0.8 |
| 2 0 1 | 2.3823 | 37.73 | 6 | 128.0 | 23.5 | 22.7 | 6.7 |
| 0 2 1 | 2.3823 | 37.73 | 6 | 108.4 | 16.8 | 34.7 | 15.6 |
| 1 1 3 | 2.2392 | 40.24 | 12 | 51.9 | 6.7 | 8.2 | 1.5 |
| 2 0 2 | 2.2323 | 40.37 | 6 | 74.8 | 6.9 | 23.5 | 6.3 |
| 0 2 2 | 2.2323 | 40.37 | 6 | 40.1 | 2.0 | 77.9 | 69.7 |
| 0 0 5 | 2.2146 | 40.71 | 2 | 68.4 | 1.9 | 89.1 | 29.9 |
| 2 0 3 | 2.0351 | 44.48 | 6 | 166.4 | 27.5 | 101.7 | 100.0 |
| 0 2 3 | 2.0351 | 44.48 | 6 | 62.7 | 3.9 | 33.1 | 10.6 |
| 1 0 5 | 2.0165 | 44.91 | 6 | 79.9 | 6.2 | 14.3 | 1.9 |
| 0 1 5 | 2.0165 | 44.91 | 6 | 103.3 | 10.4 | 18.9 | 3.4 |
| 1 1 4 | 1.9744 | 45.93 | 12 | 65.6 | 7.9 | 10.7 | 2.1 |
| 2 1 0 | 1.8440 | 49.38 | 12 | 27.8 | 1.2 | 6.1 | 0.6 |
| 2 0 4 | 1.8302 | 49.78 | 6 | 152.6 | 17.9 | 53.5 | 22.8 |
| 0 2 4 | 1.8302 | 49.78 | 6 | 72.0 | 4.0 | 18.2 | 2.6 |
| 2 1 1 | 1.8190 | 50.11 | 12 | 28.8 | 1.3 | 2.9 | 0.1 |
| 1 2 1 | 1.8190 | 50.11 | 12 | 43.6 | 2.9 | 17.6 | 4.9 |
| 2 1 2 | 1.7495 | 52.24 | 12 | 47.2 | 3.1 | 2.6 | 0.1 |
| 1 2 2 | 1.7495 | 52.24 | 12 | 58.4 | 4.7 | 8.5 | 1.1 |
| 1 1 5 | 1.7409 | 52.52 | 12 | 73.2 | 7.3 | 13.5 | 2.7 |
| 1 0 6 | 1.7261 | 53.01 | 6 | 43.2 | 1.2 | 12.5 | 1.1 |
| 0 1 6 | 1.7261 | 53.01 | 6 | 103.2 | 7.1 | 6.3 | 0.3 |
| 2 1 3 | 1.6496 | 55.67 | 12 | 78.7 | 7.4 | 12.7 | 2.2 |
| 1 2 3 | 1.6496 | 55.67 | 12 | 119.8 | 17.1 | 19.3 | 4.9 |
| 2 0 5 | 1.6397 | 56.04 | 6 | 192.2 | 21.7 | 55.0 | 19.9 |
| 3 0 0 | 1.6263 | 56.54 | 6 | 125.4 | 9.0 | 11.5 | 0.9 |
| 3 0 1 | 1.6090 | 57.21 | 6 | 61.1 | 2.1 | 9.3 | 0.5 |
| 0 3 1 | 1.6090 | 57.21 | 6 | 56.2 | 1.8 | 6.4 | 0.3 |
| 0 0 7 | 1.5818 | 58.28 | 2 | 95.9 | 1.6 | 17.8 | 0.7 |
| 3 0 2 | 1.5603 | 59.16 | 6 | 160.6 | 13.4 | 38.8 | 9.1 |
| 0 3 2 | 1.5603 | 59.16 | 6 | 131.9 | 9.0 | 10.0 | 0.6 |
| 1 1 6 | 1.5437 | 59.87 | 12 | 62.6 | 4.0 | 12.8 | 1.9 |
| 2 1 4 | 1.5347 | 60.25 | 12 | 72.0 | 5.2 | 32.5 | 12.4 |
| 1 2 4 | 1.5347 | 60.25 | 12 | 94.4 | 8.9 | 17.5 | 3.6 |
| 1 0 7 | 1.5047 | 61.58 | 6 | 85.4 | 3.5 | 17.8 | 1.8 |
| 0 1 7 | 1.5047 | 61.58 | 6 | 80.7 | 3.1 | 16.5 | 1.5 |
| 3 0 3 | 1.4882 | 62.34 | 6 | 55.1 | 1.4 | 29.5 | 4.9 |
| 2 0 6 | 1.4718 | 63.12 | 6 | 77.4 | 2.7 | 34.7 | 6.6 |
| 0 2 6 | 1.4718 | 63.12 | 6 | 153.7 | 10.6 | 74.2 | 30.2 |
| 2 1 5 | 1.4171 | 65.86 | 12 | 68.0 | 3.8 | 13.3 | 1.8 |
| 1 2 5 | 1.4171 | 65.86 | 12 | 94.6 | 7.3 | 18.4 | 3.5 |
| 2 2 0 | 1.4084 | 66.31 | 6 | 308.9 | 38.6 | 139.4 | 99.5 |
| 3 0 4 | 1.4022 | 66.64 | 6 | 62.3 | 1.6 | 19.0 | 1.8 |
| 0 3 4 | 1.4022 | 66.64 | 6 | 55.3 | 1.2 | 5.3 | 0.1 |
| 1 1 7 | 1.3792 | 67.90 | 12 | 51.9 | 2.1 | 16.6 | 2.7 |
| 2 2 2 | 1.3649 | 68.71 | 12 | 28.6 | 0.6 | 10.8 | 1.1 |
| 3 1 1 | 1.3431 | 69.99 | 12 | 46.9 | 1.6 | 13.3 | 1.7 |

## Limits

Texture, absorption, anomalous scattering and diffuse scattering are left out. No thermal factors or expansion could be calculated for S2, since too many of its interpolated phonons in the learned potential are imaginary. The neutron pattern is the nuclei's alone, with no magnetic lines. Fluorescence from Co would raise the background at this wavelength (copper Kα₁).

Further known sources of error: a numerical error that none of the above covers.
